# Bound pairs of defects: TaTlRuO5, polymorph S9

The nominal charges in TaTlRuO5 are Ta +5, Tl +1, Ru +4 and O -2.

Defects of opposite charge attract, and two antisites that undo each other can sit side by side. So the cheapest neutral exchanges or pairs of vacancies were put in one cell and relaxed, the first on its chosen site and the second on the nearest site of its kind. A vacancy near its own interstitial wasn't tried. Such a pair may heal, but where it doesn't it can be much cheaper than the two apart. Such a cell is neutral, but its dipole still meets its images. That is taken away as for two point charges, of the size that the two have when apart, in the static permittivity, and half of it joins the error bar, taken at their nominal charges if those are larger.

The supercell of 128 atoms, the settings of VASP's r²SCAN+rVV10+U, the formation energy and the crystal's chemical potentials are those of the native point defects. There the perfect cell's energy was −2701.3510 eV, and the band edges gave E_v = 5.675 eV and a gap of 1.04 eV.

## The Ru-on-Ta antisite with the Ta-on-Ru antisite

The two sites are 3.64 Å apart in the perfect crystal. VASP printed this energy after each step of the relaxation, in eV, and then these last iterations.

```
   1 F= -.26988942E+04 E0= -.26988942E+04  d E =-.116799E-35  mag=    -2.0009
   1 F= -.26987497E+04 E0= -.26987497E+04  d E =-.269875E+04  mag=    -2.0003
   2 F= -.26996667E+04 E0= -.26996667E+04  d E =-.269967E+04  mag=    -1.9999
   3 F= -.26996835E+04 E0= -.26996835E+04  d E =-.269968E+04  mag=    -1.9996
   4 F= -.26997926E+04 E0= -.26997926E+04  d E =-.269979E+04  mag=    -1.9998
   5 F= -.26997904E+04 E0= -.26997904E+04  d E =-.269979E+04  mag=    -1.9999
   6 F= -.26998100E+04 E0= -.26998100E+04  d E =-.269981E+04  mag=    -1.9999
   7 F= -.26998096E+04 E0= -.26998096E+04  d E =-.269981E+04  mag=    -1.9996
   8 F= -.26998117E+04 E0= -.26998117E+04  d E =-.269981E+04  mag=    -1.9998
   1 F= -.26998119E+04 E0= -.26998119E+04  d E =-.115069E-16  mag=    -2.0000
   1 F= -.26998121E+04 E0= -.26998121E+04  d E =-.893048E-17  mag=    -2.0000

       N       E                     dE             d eps       ncg     rms          rms(c)
...
DAV:   5    -0.269981491366E+04    0.28533E-01   -0.20543E-01  2568   0.132E+00    0.475E-01
DAV:   6    -0.269981771289E+04   -0.27992E-02   -0.72024E-02  2096   0.427E-01    0.480E-01
DAV:   7    -0.269981443601E+04    0.32769E-02   -0.16535E-02  2016   0.206E-01    0.259E-01
DAV:   8    -0.269981325793E+04    0.11781E-02   -0.33209E-03  2264   0.136E-01    0.198E-01
DAV:   9    -0.269981224115E+04    0.10168E-02   -0.65677E-03  2488   0.263E-01    0.125E-01
DAV:  10    -0.269981206546E+04    0.17569E-03   -0.23242E-03  2104   0.180E-01
   1 F= -.26998121E+04 E0= -.26998121E+04  d E =-.893048E-17  mag=    -2.0000

  free  energy   TOTEN  =     -2699.81206546 eV
  energy  without entropy=    -2699.81206546  energy(sigma->0) =    -2699.81206546
```

With the other k-point the same atoms gave this.

```
   1 F= -.26995372E+04 E0= -.26995372E+04  d E =-.147844E-50  mag=    -2.0000
```

Among the native defects, the two relaxed states gave these values.

| State | E_defect − E_perfect (eV) | Far atoms' constant (V) | E_corr (eV) | E_f against the pure elements, at E_F = 0 (eV) |
|---|---|---|---|---|
| Ru-on-Ta antisite at −1 | 38.988 | −0.047 | 0.006 | 7.66 |
| Ta-on-Ru antisite at +1 | −37.392 | 0.042 | 0.011 | −6.04 |

The pair's cell lies −2699.8121 − (−2701.3510) = 1.539 eV from the perfect one, and its largest force ended at 0.051 eV/Å. The relaxation and the second sampling of k took 29 min of wall time on 16 CPU cores. Far apart the two are cheapest at charges −1 and +1, where they cost (38.988) + (0.006) + (−37.392) + (0.011) = 1.614 eV, counting each one's difference and its correction. Two such point charges attract by 0.141 eV among their images and by 0.142 eV alone, so −0.001 eV is added to the pair's cell. Their binding energy is 1.614 − (1.538) = 0.08 ± 0.06 eV, where a positive value means that they attract. The error bar covers the k-points, the corrections and the three relaxations, and leaves out strain between images and the functional. An exchange adds and removes nothing, so the pair costs 1.54 eV under any conditions.

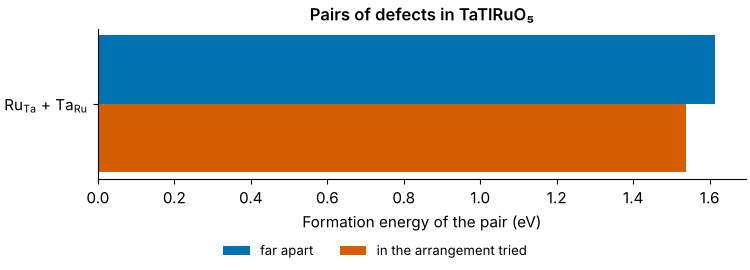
Each neutral pair's formation energy with its two defects far apart, and with the second on the nearest site of its kind to the first one's chosen site, which needn't be the closest pair in the crystal. The difference is their binding energy. A subscript is the site.

One arrangement of each pair was tried: the first defect on its chosen site, and the second on the nearest to that, which needn't be its own best. Another may bind more strongly.
